# The vibrations of Be2VBr8

The nominal charges in Be2VBr8 are Be +2, V +4 and Br -1. These are the harmonic vibrations of its low states, in a learned interatomic potential.

## S1, at 0.0 meV/atom

Harmonic phonons, in a supercell of 44 atoms: the mean frequency is 5.79 THz and the highest 17.72 THz.
At Γ, in THz: 0.00 0.00 0.00 0.59 0.68 1.01 1.32 1.42 1.52 1.56 1.76 1.85 1.90 2.06 2.11 2.18 2.19 2.24 2.39 2.52 2.60 2.63 2.68 2.91 3.02 3.06 3.23 3.24 3.43 3.53 3.69 3.89 3.96 3.99 4.08 4.12 4.25 4.27 4.41 4.55 4.56 4.88 5.09 5.46 5.85 5.90 5.96 6.26 7.66 7.83 9.14 9.36 9.84 10.60 12.14 12.45 13.07 13.24 13.46 15.41 15.93 16.00 16.17 16.79 17.27 17.48
This small supercell only interpolates most wave vectors, so imaginary modes in it are weak evidence of instability. They came out at q = (0, 0.5, 0.5), 0.74i THz; q = (0, 0.5, 0), 0.67i THz.
On the mesh, 0.2% of the modes came out below 0.3i THz. Imaginary modes count as real in what follows.
The zero-point energy is 36.0 meV/atom. The vibrational free energy is -29.3 meV/atom at 300 K and -355.6 at 900 K, with entropies of 4.48 and 7.63 k per atom.

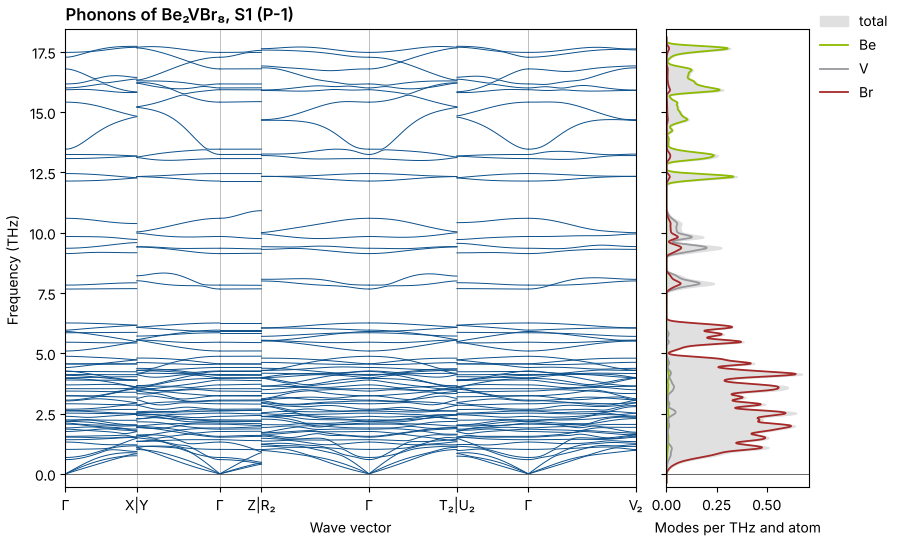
The phonon dispersion of S1, the lowest state, and its density of states by element, from finite displacements in a supercell of 704 atoms in the learned potential, with no splitting of longitudinal and transverse optical modes at Γ. No branch is imaginary. The search's smaller supercell had given 0.74i THz at q = (0, 0.5, 0.5), which this one doesn't bear out. The top tenth of the frequency range, which ends near 17.8 THz, is 95% Be by kinetic energy, and the lowest 15% of the modes are 94% Br.

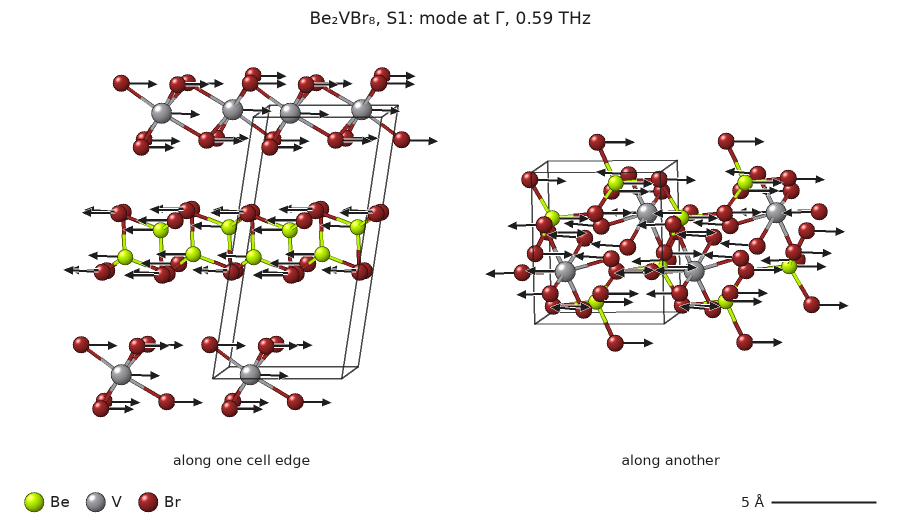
The lowest optical mode at Γ, in S1: 0.59 THz (20 cm⁻¹). By kinetic energy it is 90% Br. The arrows give the atoms' displacements, much enlarged and seen along two edges of the cell. Those under 15% of the largest are left out.

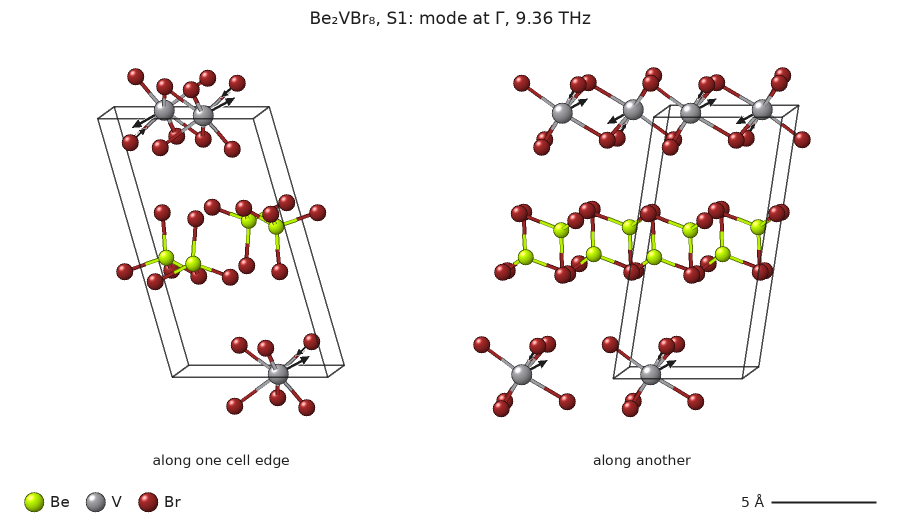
The mode at Γ in which V carries most of the motion, in S1: 9.36 THz (312 cm⁻¹). By kinetic energy it is 73% V and 27% Br. The arrows give the atoms' displacements, much enlarged and seen along two edges of the cell. Those under 15% of the largest are left out.

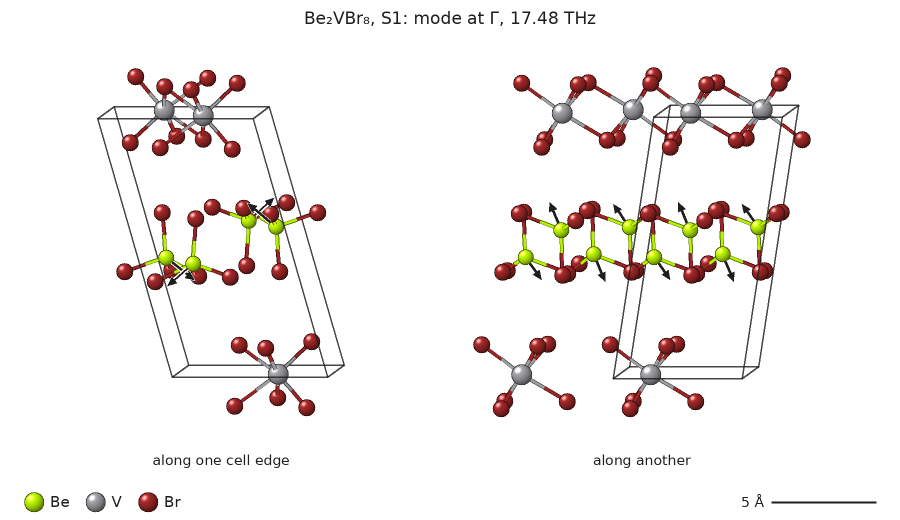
The highest mode at Γ, in S1: 17.48 THz (583 cm⁻¹). By kinetic energy it is 96% Be. The arrows give the atoms' displacements, much enlarged and seen along two edges of the cell. Those under 15% of the largest are left out.

## S2, at +0.3 meV/atom

Harmonic phonons, in a supercell of 88 atoms: the mean frequency is 5.79 THz and the highest 17.71 THz.
This small supercell only interpolates most wave vectors, so imaginary modes in it are weak evidence of instability. They came out at q = (0, 0.5, 0.5), 0.67i THz (its cell is too large to follow); q = (0, 0.5, 0), 0.62i THz (its cell is too large to follow).
On the mesh, 0.1% of the modes came out below 0.3i THz. Imaginary modes count as real in what follows.
The zero-point energy is 36.0 meV/atom. The vibrational free energy is -29.3 meV/atom at 300 K and -355.8 at 900 K, with entropies of 4.48 and 7.63 k per atom.

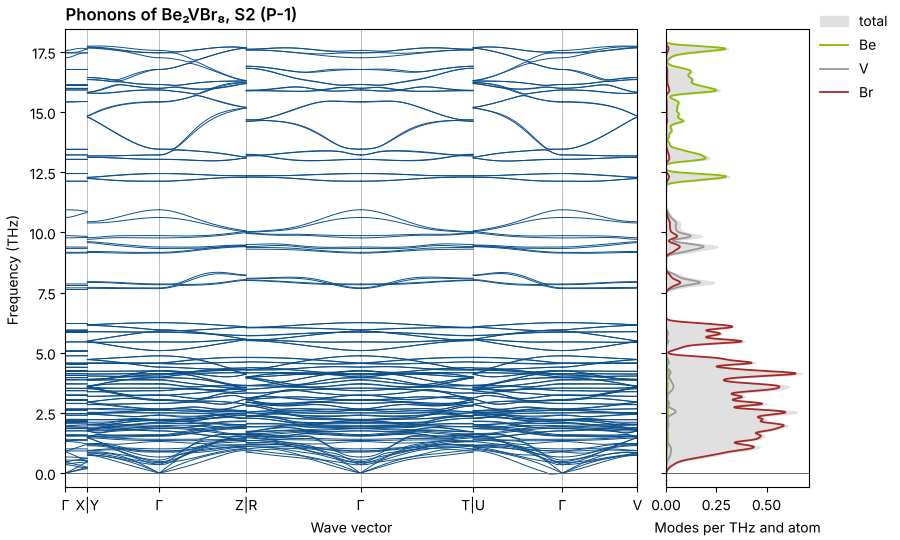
The phonon dispersion of S2, at +0.3 meV/atom, and its density of states by element, from finite displacements in a supercell of 704 atoms in the learned potential, with no splitting of longitudinal and transverse optical modes at Γ. No branch is imaginary by more than 0.1i THz. The search's smaller supercell had given 0.67i THz at q = (0, 0.5, 0.5), which this one doesn't bear out. The top tenth of the frequency range, which ends near 17.8 THz, is 95% Be by kinetic energy, and the lowest 15% of the modes are 94% Br.

## S3, at +0.5 meV/atom

Harmonic phonons, in a supercell of 88 atoms: the mean frequency is 5.80 THz and the highest 17.70 THz.
This small supercell only interpolates most wave vectors, so imaginary modes in it are weak evidence of instability. They came out at q = (0, 0.5, 0.5), 0.68i THz (its cell is too large to follow); q = (0, 0.5, 0), 0.67i THz (its cell is too large to follow).
On the mesh, 0.1% of the modes came out below 0.3i THz. Imaginary modes count as real in what follows.
The zero-point energy is 36.0 meV/atom. The vibrational free energy is -29.2 meV/atom at 300 K and -355.6 at 900 K, with entropies of 4.47 and 7.63 k per atom.

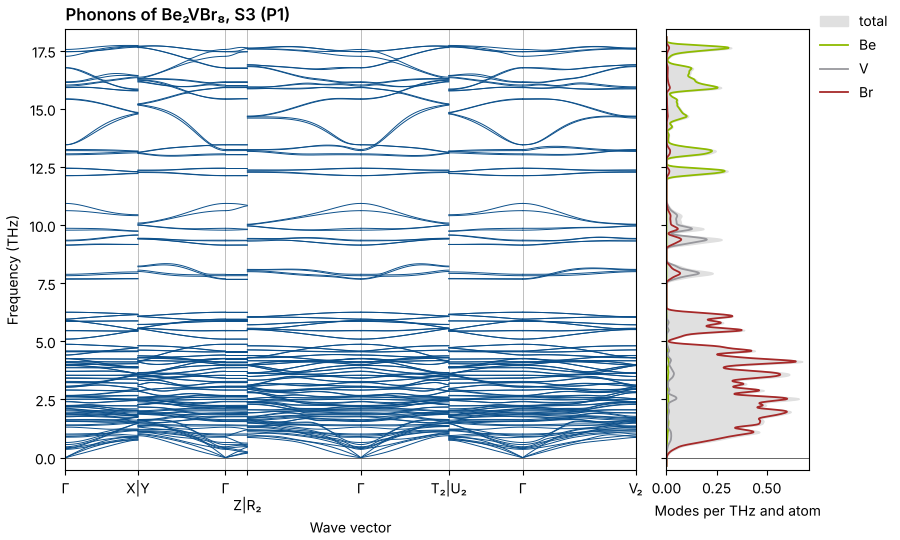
The phonon dispersion of S3, at +0.5 meV/atom, and its density of states by element, from finite displacements in a supercell of 1408 atoms in the learned potential, with no splitting of longitudinal and transverse optical modes at Γ. No branch is imaginary. The search's smaller supercell had given 0.68i THz at q = (0, 0.5, 0.5), which this one doesn't bear out. The top tenth of the frequency range, which ends near 17.7 THz, is 95% Be by kinetic energy, and the lowest 15% of the modes are 94% Br.
